# Growing a film: the amorphous limit and substrates: Ce2CuSi3S9F, polymorph F1

The nominal charges in Ce2CuSi3S9F are Ce +3, Cu +1, Si +4, S -2 and F -1.

Five copies of S1, of 96 atoms each, were melted in the learned potential at 3200 K, which is superheated and no melting point, and held there for 8 ps. Each liquid was relaxed as it stood, and also cooled from 2400 to 640 K at 55 K/ps and then relaxed.

To melt it, the crystal was expanded and heated in steps. The slowest element's mean square displacement in each step, as the median of the five, and then in each held liquid over its second half:
```
1200 K  0.40 Å²
1600 K  0.66 Å²
2000 K  1.16 Å²
2500 K  3.83 Å²
3200 K  12.63 Å²
in the liquids: 22.9 26.6 18.1 20.5 27.3 Å²
```

Energies in meV/atom at 0 K. Strongest Bragg peak (S1 has 0.48; above 0.5 not counted as a glass, a test that a recrystallised sample would pass here). Share of the nominal anions bonded to another one.
```
melt  quench   E - E(S1)  V/V(S1)  Bragg peak  paired anions
   1  at once     +237.7     1.07        0.16           0.22
   2  at once     +209.6     1.04        0.14           0.13
   3  at once     +237.3     1.11        0.15           0.13
   4  at once     +262.7     1.05        0.18           0.22
   5  at once     +184.4     1.04        0.17           0.13
   1  cooled       +93.7     1.08        0.19           0.03
   2  cooled      +105.8     1.09        0.14           0.03
   3  cooled       +95.7     1.05        0.14           0.03
   4  cooled       +98.3     1.06        0.21           0.07
   5  cooled      +114.3     1.07        0.15           0.10
at once: 5 glasses, lowest +184.4, mean +226.3, standard deviation 30.0
cooled: 5 glasses, lowest +93.7, mean +101.6, standard deviation 8.5
```

The samples are small and were cooled in picoseconds, so a real amorphous film would lie lower, and the limit is an upper bound. The standard deviation is between melts, and leaves out the error of the potential. Only lattices were compared, with nothing calculated of the interface or of reactions at it. Matches in large cells often arise by chance. The glasses have more bonds between anions than the crystal, so they aren't quite the same compound in another arrangement.

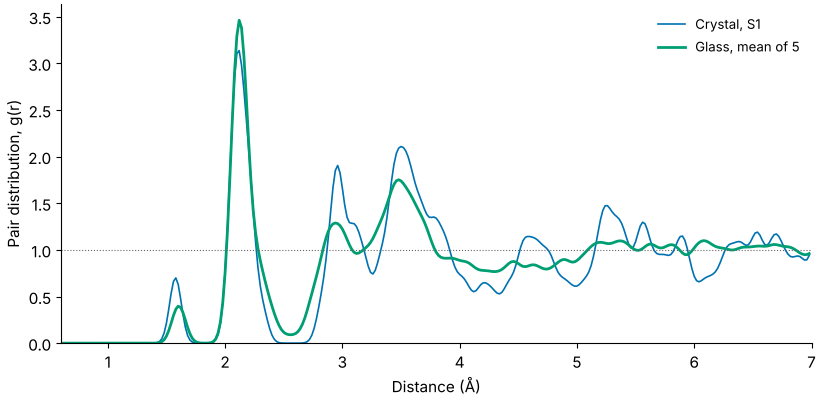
The pair distribution of all atoms in S1 and in the cooled glasses, broadened by 0.05 Å.

Each close polymorph's matches follow. Planes are indexed in the conventional cell on the first line, and a positive strain stretches the film.

```
F1: P2_1, a b c 7.076 10.992 9.622, angles 90.0 107.9 90.0, from DFT, at this ordering's positions with shared sites taken as one
substrate  face        film plane  cells, film:substrate  area (Å²)  film's strains (%)
SrTiO3     (1 1 1)     (1 0 0)                       1:4      105.2  +0.28 -0.79
Pt         (1 1 1)     (1 0 0)                      1:16      106.9  +1.09 +0.01
ZnO        (0 0 0 1)   (1 0 0)                      1:12      108.5  +1.82 +0.74
KTaO3      (1 1 1)     (1 0 0)                       1:4      109.9  +2.46 +1.37
substrates that match: 4 of 29
```

```
S6: P1, a b c 5.699 12.483 15.704, angles 110.2 96.7 92.6, from DFT
substrates that match: 0 of 29
```

```
S58: P1, a b c 5.537 6.424 19.935, angles 88.7 89.9 89.3, from DFT
substrate  face        film plane  cells, film:substrate  area (Å²)  film's strains (%)
ZnO        (0 0 0 1)   (0 0 1)                       1:4       36.2  +1.48 +0.18
KTaO3      (1 1 1)     (0 1 0)                       1:4      109.9  +1.70 -2.15
SrTiO3     (1 1 0)     (0 1 0)                       1:5      107.4  -0.47 -2.26
LiF        (0 0 1)     (0 1 0)                      1:14      110.7  +1.58 -1.25
GaAs       (1 1 0)     (0 1 0)                       1:5      112.8  +2.03 +0.19
Ge         (1 1 0)     (0 1 0)                       1:5      113.0  +2.12 +0.27
substrates that match: 8 of 29, the first 6 shown
```

```
S76: P1, a b c 5.521 6.385 10.250, angles 90.0 102.9 90.7, from DFT
substrate  face        film plane  cells, film:substrate  area (Å²)  film's strains (%)
ZnO        (0 0 0 1)   (0 0 1)                       1:4       36.2  +1.94 +0.63
AlN        (0 0 0 1)   (1 0 -1)                      1:8       66.6  +2.35 -2.87
substrates that match: 2 of 29
```

```
S3: P1, a b c 5.697 13.074 18.929, angles 101.3 93.4 90.9, from DFT
substrate  face        film plane  cells, film:substrate  area (Å²)  film's strains (%)
ZnO        (0 0 0 1)   (0 0 1)                       1:8       72.3  -0.65 -2.26
substrates that match: 1 of 29
```

```
S103: Cc, a b c 20.058 5.523 12.857, angles 90.0 90.6 90.0, from DFT
substrate  face        film plane  cells, film:substrate  area (Å²)  film's strains (%)
ZnO        (0 0 0 1)   (1 0 0)                       1:8       72.3  +1.32 +0.52
KTaO3      (1 1 1)     (0 0 1)                       2:4      109.9  +1.96 -2.75
SrTiO3     (1 1 0)     (0 0 1)                       2:5      107.4  -0.21 -2.86
LiF        (0 0 1)     (2 0 1)                      1:12       94.9  +3.00 +1.84
GaAs       (1 1 0)     (0 0 1)                       2:5      112.8  +2.29 -0.42
Ge         (1 1 0)     (0 0 1)                       2:5      113.0  +2.38 -0.34
substrates that match: 6 of 29
```

```
S8: P1, a b c 5.699 13.084 18.922, angles 101.4 93.3 90.9, from DFT
substrate  face        film plane  cells, film:substrate  area (Å²)  film's strains (%)
ZnO        (0 0 0 1)   (0 0 1)                       1:8       72.3  -0.69 -2.33
substrates that match: 1 of 29
```

```
S2: P1, a b c 5.694 12.525 15.643, angles 110.7 97.0 91.8, from DFT
substrates that match: 0 of 29
```

```
S5: P1, a b c 5.698 13.074 18.976, angles 101.5 93.2 91.1, from DFT
substrate  face        film plane  cells, film:substrate  area (Å²)  film's strains (%)
ZnO        (0 0 0 1)   (0 0 1)                       1:8       72.3  -0.47 -2.44
substrates that match: 1 of 29
```

```
S101: P1, a b c 5.527 6.401 10.389, angles 92.0 105.4 90.9, from DFT
substrate  face        film plane  cells, film:substrate  area (Å²)  film's strains (%)
ZnO        (0 0 0 1)   (0 0 1)                       1:4       36.2  +1.90 +0.31
KTaO3      (1 1 1)     (0 1 0)                       2:4      109.9  +1.88 -2.62
SrTiO3     (1 1 0)     (0 1 0)                       2:5      107.4  -0.29 -2.73
LiF        (0 0 1)     (0 1 0)                      2:14      110.7  +1.76 -1.73
GaAs       (1 1 0)     (0 1 0)                       2:5      112.8  +2.21 -0.29
Ge         (1 1 0)     (0 1 0)                       2:5      113.0  +2.29 -0.21
substrates that match: 6 of 29
```

```
S29: P2_1, a b c 5.671 19.548 6.477, angles 90.0 96.2 90.0, from DFT
substrate  face        film plane  cells, film:substrate  area (Å²)  film's strains (%)
Au         (1 1 1)     (0 1 0)                      2:10       72.9  +2.32 -2.46
KTaO3      (1 1 1)     (0 0 1)                       1:4      109.9  -0.21 -0.70
ZnO        (0 0 0 1)   (0 0 1)                      1:12      108.5  -0.83 -1.33
Pt         (1 1 1)     (0 0 1)                      1:16      106.9  -1.54 -2.03
SrTiO3     (1 1 1)     (0 0 1)                       1:4      105.2  -2.34 -2.82
LiF        (0 0 1)     (0 0 1)                      1:14      110.7  +0.70 -0.82
substrates that match: 9 of 29, the first 6 shown
```

```
S7: P1, a b c 5.699 12.504 15.684, angles 110.5 96.8 92.2, from DFT
substrates that match: 0 of 29
```

```
S4: P1, a b c 5.698 13.067 18.935, angles 101.5 93.0 91.1, from DFT
substrate  face        film plane  cells, film:substrate  area (Å²)  film's strains (%)
ZnO        (0 0 0 1)   (0 0 1)                       1:8       72.3  -0.42 -2.44
substrates that match: 1 of 29
```

Those substrates' conventional cells, in Å, as relaxed in r²SCAN+rVV10:
```
SrTiO3   Pm-3m     3.897 3.897 3.897
Pt       Fm-3m     3.929 3.929 3.929
ZnO      P6_3mc    3.231 3.231 5.201
KTaO3    Pm-3m     3.982 3.982 3.982
LiF      Fm-3m     3.977 3.977 3.977
GaAs     F-43m     5.649 5.649 5.649
Ge       Fd-3m     5.654 5.654 5.654
AlN      P6_3mc    3.101 3.101 4.969
Au       Fm-3m     4.103 4.103 4.103
```
